# The melt: density, structure, diffusion, conductivity and viscosity: CaTi2V4O15, polymorph S12

The nominal charges in CaTi2V4O15 are Ca +2, Ti +4, V +5 and O -2.

Classical molecular dynamics of the melt in a learned interatomic potential, with diffusion from mean squared displacements and viscosity from the Green–Kubo relation. A melt has no memory of a polymorph, so this holds for the composition. The box holds 264 atoms for 82 ps, so the melt cannot part into two liquids or lose a gas as a real one might, and diffusion in so small a box is somewhat too slow. The nuclei are classical, and the potential has no explicit electrons.

A box of 264 atoms was melted at 2240 K and drawn out into a cube. Copies were run at 1.05, 1.2 and 1.35 times 1460 K, a working value that was set from the runs on polymorph S12 and is not a melting point. Each settled for 12 ps and was measured for 20 ps at zero pressure, and then ran for 50 ps at its mean volume with a weak thermostat. The time step was 2 fs.

A run is left out if it swelled to over 2.5 times the volume of the crystal at rest, as when something boils off, or if its volume drifted steadily by over 6% from the first three tenths of the measured stretch to the last three. So is any run hotter than one that swelled.

| T (K) | Volume over the crystal's | Drift (%) | Kept |
| --- | --- | --- | --- |
| 1530 | 1.12 ± 0.01 | -1.7 | yes |
| 1750 | 1.15 ± 0.01 | 0.9 | yes |
| 1970 | 1.16 ± 0.02 | -1.5 | yes |

## Density and heat capacity

The enthalpy is measured from the crystal at rest, whose volume is 14.28 Å³ per atom. Errors are from five blocks, and are doubled, since a melt's blocks are correlated. The density is 1.66054 × 26.344/V, where 26.344 is the mean atomic mass.

| T set (K) | T found (K) | Enthalpy (meV/atom) | V (Å³/atom) | Density (g/cm³) |
| --- | --- | --- | --- | --- |
| 1530 | 1552 | 519.2 ± 13.3 | 16.06 ± 0.18 | 2.724 ± 0.031 |
| 1750 | 1752 | 583.7 ± 14.8 | 16.46 ± 0.16 | 2.657 ± 0.026 |
| 1970 | 1952 | 648.6 ± 9.3 | 16.59 ± 0.33 | 2.637 ± 0.053 |

A melt that is still settling, or boiling, shows a drift. These are successive tenths of each measured stretch, as the enthalpy and V.

| Tenth | 1530 K | 1750 K | 1970 K |
| --- | --- | --- | --- |
| 1 | 501.8, 16.10 | 546.8, 16.36 | 634.6, 16.39 |
| 2 | 503.3, 16.15 | 590.5, 16.52 | 648.1, 16.69 |
| 3 | 502.4, 16.16 | 571.2, 16.26 | 644.0, 16.56 |
| 4 | 526.9, 16.20 | 570.0, 16.49 | 668.6, 16.56 |
| 5 | 510.6, 16.12 | 568.0, 16.19 | 670.3, 17.13 |
| 6 | 508.9, 16.46 | 585.8, 16.40 | 643.5, 16.90 |
| 7 | 528.0, 15.77 | 586.6, 16.85 | 659.6, 16.81 |
| 8 | 548.7, 15.92 | 607.2, 16.67 | 649.6, 16.83 |
| 9 | 539.8, 15.91 | 603.8, 16.54 | 629.4, 16.23 |
| 10 | 521.1, 15.77 | 607.5, 16.35 | 638.2, 15.83 |

A straight line's slope is Σ (T − T̄) y / Σ (T − T̄)², with the temperatures found, and its error is from the points' errors or their scatter, whichever is larger. With y = ln V the expansion is 6.56/80000 = 82 ± 57 × 10⁻⁶/K, and with y the enthalpy the heat capacity is 25882/80000 = 0.3235 meV/K per atom, or 3.75 ± 0.47 k.

## Structure

g(r) is the density of one element's atoms at a distance r from another's, over their mean density. It was gathered in steps of 0.05 Å, and is printed in steps of 0.1 Å from the first that isn't empty.

At 1530 K:

| r (Å) | O–O | O–Ca | O–Ti | O–V | Ca–Ca | Ca–Ti | Ca–V | Ti–Ti | Ti–V | V–V |
| --- | --- | --- | --- | --- | --- | --- | --- | --- | --- | --- |
| 1.45 | 0 | 0 | 0 | 0.12 | 0 | 0 | 0 | 0 | 0 | 0 |
| 1.55 | 0 | 0 | 0.22 | 2.82 | 0 | 0 | 0 | 0 | 0 | 0 |
| 1.65 | 0 | 0 | 1.97 | 7.48 | 0 | 0 | 0 | 0 | 0 | 0 |
| 1.75 | 0 | 0 | 5.11 | 7.22 | 0 | 0 | 0 | 0 | 0 | 0 |
| 1.85 | 0 | 0.01 | 6.30 | 4.40 | 0 | 0 | 0 | 0 | 0 | 0 |
| 1.95 | 0 | 0.09 | 4.78 | 1.89 | 0 | 0 | 0 | 0 | 0 | 0 |
| 2.05 | 0 | 0.80 | 2.80 | 0.76 | 0 | 0 | 0 | 0 | 0 | 0 |
| 2.15 | 0.03 | 1.78 | 1.48 | 0.29 | 0 | 0 | 0 | 0 | 0 | 0 |
| 2.25 | 0.13 | 2.83 | 0.80 | 0.15 | 0 | 0 | 0 | 0 | 0 | 0 |
| 2.35 | 0.39 | 3.09 | 0.49 | 0.11 | 0 | 0 | 0 | 0 | 0 | 0 |
| 2.45 | 0.91 | 2.59 | 0.30 | 0.10 | 0 | 0 | 0 | 0 | 0 | 0 |
| 2.55 | 1.60 | 2.20 | 0.23 | 0.10 | 0 | 0 | 0 | 0.01 | 0.01 | 0.02 |
| 2.65 | 2.21 | 1.58 | 0.20 | 0.11 | 0 | 0 | 0.01 | 0.12 | 0.11 | 0.07 |
| 2.75 | 2.49 | 1.08 | 0.17 | 0.16 | 0 | 0.04 | 0.04 | 0.49 | 0.20 | 0.16 |
| 2.85 | 2.40 | 0.99 | 0.19 | 0.18 | 0 | 0.07 | 0.17 | 1.08 | 0.46 | 0.35 |
| 2.95 | 2.07 | 0.76 | 0.21 | 0.24 | 0 | 0.29 | 0.43 | 1.59 | 0.70 | 0.54 |
| 3.05 | 1.66 | 0.68 | 0.27 | 0.31 | 0 | 0.59 | 0.88 | 1.71 | 1.05 | 0.97 |
| 3.15 | 1.31 | 0.59 | 0.33 | 0.42 | 0.07 | 0.86 | 1.31 | 2.11 | 1.44 | 1.41 |
| 3.25 | 1.03 | 0.55 | 0.42 | 0.53 | 0.03 | 1.08 | 1.59 | 2.46 | 2.01 | 1.90 |
| 3.35 | 0.86 | 0.56 | 0.56 | 0.65 | 0.16 | 1.67 | 1.61 | 2.78 | 2.45 | 1.85 |
| 3.45 | 0.77 | 0.56 | 0.61 | 0.79 | 0.47 | 1.69 | 2.01 | 3.46 | 2.86 | 1.81 |
| 3.55 | 0.73 | 0.61 | 0.75 | 0.88 | 0.83 | 1.93 | 2.45 | 3.42 | 2.46 | 1.40 |
| 3.65 | 0.71 | 0.60 | 0.88 | 1.00 | 0.70 | 1.70 | 2.75 | 2.58 | 1.72 | 0.90 |
| 3.75 | 0.71 | 0.68 | 1.06 | 1.09 | 0.78 | 2.13 | 2.73 | 1.61 | 1.04 | 0.60 |
| 3.85 | 0.70 | 0.75 | 1.16 | 1.19 | 1.09 | 1.70 | 2.48 | 1.03 | 0.67 | 0.49 |
| 3.95 | 0.72 | 0.82 | 1.26 | 1.26 | 1.32 | 1.49 | 2.09 | 0.61 | 0.54 | 0.54 |
| 4.05 | 0.70 | 0.96 | 1.39 | 1.34 | 1.21 | 1.23 | 1.62 | 0.42 | 0.49 | 0.62 |
| 4.15 | 0.73 | 0.94 | 1.47 | 1.38 | 1.04 | 1.04 | 1.34 | 0.39 | 0.52 | 0.77 |
| 4.25 | 0.73 | 1.10 | 1.52 | 1.42 | 1.39 | 0.98 | 1.09 | 0.46 | 0.56 | 0.78 |
| 4.35 | 0.76 | 1.11 | 1.56 | 1.41 | 1.17 | 0.77 | 0.89 | 0.53 | 0.66 | 0.88 |
| 4.45 | 0.83 | 1.27 | 1.58 | 1.42 | 0.93 | 0.85 | 0.79 | 0.48 | 0.70 | 0.97 |
| 4.55 | 0.86 | 1.33 | 1.47 | 1.28 | 0.96 | 0.73 | 0.74 | 0.61 | 0.76 | 1.07 |
| 4.65 | 0.95 | 1.33 | 1.34 | 1.20 | 1.02 | 0.68 | 0.71 | 0.63 | 0.85 | 1.11 |
| 4.75 | 0.99 | 1.42 | 1.22 | 1.07 | 0.93 | 0.62 | 0.71 | 0.75 | 0.88 | 1.13 |
| 4.85 | 1.06 | 1.39 | 1.05 | 0.95 | 0.78 | 0.77 | 0.72 | 0.81 | 0.94 | 1.17 |
| 4.95 | 1.13 | 1.34 | 0.94 | 0.89 | 0.89 | 0.70 | 0.72 | 0.90 | 1.00 | 1.16 |
| 5.05 | 1.18 | 1.31 | 0.87 | 0.85 | 0.57 | 0.76 | 0.78 | 0.98 | 1.04 | 1.18 |
| 5.15 | 1.22 | 1.17 | 0.78 | 0.81 | 0.58 | 0.92 | 0.77 | 1.13 | 1.01 | 1.16 |
| 5.25 | 1.24 | 1.08 | 0.77 | 0.83 | 0.73 | 0.89 | 0.81 | 1.11 | 1.04 | 1.16 |
| 5.35 | 1.23 | 1.00 | 0.76 | 0.84 | 0.52 | 0.88 | 0.84 | 1.09 | 1.07 | 1.15 |
| 5.45 | 1.22 | 0.93 | 0.76 | 0.84 | 0.63 | 1.02 | 0.92 | 1.20 | 1.06 | 1.17 |
| 5.55 | 1.17 | 0.86 | 0.77 | 0.88 | 0.73 | 1.01 | 0.95 | 1.23 | 1.08 | 1.14 |
| 5.65 | 1.12 | 0.85 | 0.79 | 0.91 | 0.69 | 1.10 | 0.91 | 1.42 | 1.09 | 1.13 |
| 5.75 | 1.07 | 0.82 | 0.81 | 0.91 | 0.62 | 1.09 | 1.01 | 1.20 | 1.10 | 1.05 |
| 5.85 | 1.03 | 0.83 | 0.86 | 0.94 | 0.80 | 1.10 | 1.14 | 1.22 | 1.09 | 1.05 |
| 5.95 | 0.97 | 0.80 | 0.91 | 0.96 | 0.83 | 1.21 | 1.06 | 1.27 | 1.04 | 1.02 |

At 1750 K:

| r (Å) | O–O | O–Ca | O–Ti | O–V | Ca–Ca | Ca–Ti | Ca–V | Ti–Ti | Ti–V | V–V |
| --- | --- | --- | --- | --- | --- | --- | --- | --- | --- | --- |
| 1.45 | 0 | 0 | 0 | 0.15 | 0 | 0 | 0 | 0 | 0 | 0 |
| 1.55 | 0 | 0 | 0.25 | 2.95 | 0 | 0 | 0 | 0 | 0 | 0 |
| 1.65 | 0 | 0 | 2.14 | 7.55 | 0 | 0 | 0 | 0 | 0 | 0 |
| 1.75 | 0 | 0 | 5.19 | 7.09 | 0 | 0 | 0 | 0 | 0 | 0 |
| 1.85 | 0 | 0.01 | 6.32 | 4.48 | 0 | 0 | 0 | 0 | 0 | 0 |
| 1.95 | 0 | 0.20 | 4.70 | 2.06 | 0 | 0 | 0 | 0 | 0 | 0 |
| 2.05 | 0.01 | 0.85 | 2.77 | 0.84 | 0 | 0 | 0 | 0 | 0 | 0 |
| 2.15 | 0.05 | 2.03 | 1.50 | 0.34 | 0 | 0 | 0 | 0 | 0 | 0 |
| 2.25 | 0.17 | 2.71 | 0.82 | 0.19 | 0 | 0 | 0 | 0 | 0 | 0 |
| 2.35 | 0.47 | 2.81 | 0.51 | 0.12 | 0 | 0 | 0 | 0 | 0 | 0 |
| 2.45 | 0.97 | 2.48 | 0.34 | 0.11 | 0 | 0 | 0 | 0 | 0 | 0 |
| 2.55 | 1.62 | 2.10 | 0.25 | 0.12 | 0 | 0 | 0 | 0.03 | 0.04 | 0.01 |
| 2.65 | 2.15 | 1.57 | 0.22 | 0.13 | 0 | 0 | 0.01 | 0.22 | 0.15 | 0.06 |
| 2.75 | 2.40 | 1.16 | 0.20 | 0.15 | 0 | 0 | 0.08 | 0.51 | 0.42 | 0.20 |
| 2.85 | 2.36 | 1.03 | 0.21 | 0.20 | 0 | 0.07 | 0.17 | 1.04 | 0.68 | 0.34 |
| 2.95 | 2.04 | 0.72 | 0.23 | 0.25 | 0 | 0.23 | 0.51 | 1.16 | 0.88 | 0.57 |
| 3.05 | 1.65 | 0.75 | 0.29 | 0.33 | 0.04 | 0.40 | 1.04 | 1.52 | 1.26 | 1.00 |
| 3.15 | 1.32 | 0.63 | 0.35 | 0.43 | 0.08 | 0.73 | 1.42 | 1.55 | 1.56 | 1.27 |
| 3.25 | 1.07 | 0.57 | 0.45 | 0.53 | 0.15 | 1.21 | 1.71 | 2.13 | 2.24 | 1.55 |
| 3.35 | 0.90 | 0.60 | 0.58 | 0.64 | 0.41 | 1.58 | 1.93 | 2.51 | 2.66 | 1.82 |
| 3.45 | 0.81 | 0.61 | 0.63 | 0.77 | 0.29 | 1.79 | 2.33 | 2.61 | 2.94 | 1.72 |
| 3.55 | 0.76 | 0.63 | 0.76 | 0.88 | 0.49 | 1.85 | 2.38 | 2.66 | 2.62 | 1.36 |
| 3.65 | 0.72 | 0.71 | 0.89 | 1.00 | 0.72 | 1.95 | 2.67 | 2.22 | 1.94 | 0.83 |
| 3.75 | 0.70 | 0.74 | 1.04 | 1.09 | 0.77 | 1.88 | 2.41 | 1.21 | 1.14 | 0.63 |
| 3.85 | 0.72 | 0.79 | 1.12 | 1.17 | 0.93 | 1.62 | 2.42 | 0.77 | 0.69 | 0.49 |
| 3.95 | 0.70 | 0.84 | 1.22 | 1.25 | 0.84 | 1.46 | 2.07 | 0.54 | 0.59 | 0.53 |
| 4.05 | 0.70 | 0.89 | 1.31 | 1.32 | 0.89 | 1.18 | 1.56 | 0.35 | 0.54 | 0.63 |
| 4.15 | 0.72 | 0.97 | 1.44 | 1.36 | 0.80 | 1.00 | 1.37 | 0.46 | 0.54 | 0.71 |
| 4.25 | 0.76 | 1.06 | 1.52 | 1.44 | 1.19 | 1.11 | 1.12 | 0.42 | 0.54 | 0.83 |
| 4.35 | 0.79 | 1.12 | 1.55 | 1.41 | 1.01 | 1.00 | 0.99 | 0.45 | 0.64 | 0.94 |
| 4.45 | 0.82 | 1.24 | 1.54 | 1.36 | 1.03 | 0.73 | 0.75 | 0.41 | 0.77 | 1.00 |
| 4.55 | 0.86 | 1.29 | 1.46 | 1.28 | 0.91 | 0.86 | 0.72 | 0.54 | 0.74 | 1.05 |
| 4.65 | 0.93 | 1.34 | 1.33 | 1.18 | 0.62 | 0.84 | 0.73 | 0.59 | 0.86 | 1.06 |
| 4.75 | 0.99 | 1.41 | 1.18 | 1.08 | 0.77 | 0.89 | 0.69 | 0.62 | 0.82 | 1.09 |
| 4.85 | 1.04 | 1.36 | 1.05 | 0.98 | 0.75 | 0.79 | 0.72 | 0.73 | 0.93 | 1.17 |
| 4.95 | 1.12 | 1.32 | 0.96 | 0.92 | 0.86 | 0.81 | 0.64 | 0.73 | 0.95 | 1.14 |
| 5.05 | 1.15 | 1.26 | 0.88 | 0.85 | 0.71 | 0.71 | 0.71 | 1.01 | 1.03 | 1.13 |
| 5.15 | 1.20 | 1.16 | 0.81 | 0.85 | 0.71 | 0.87 | 0.80 | 1.03 | 0.99 | 1.14 |
| 5.25 | 1.24 | 1.08 | 0.77 | 0.83 | 0.74 | 0.87 | 0.82 | 0.96 | 1.09 | 1.09 |
| 5.35 | 1.23 | 0.99 | 0.74 | 0.84 | 0.89 | 0.95 | 0.82 | 1.07 | 1.07 | 1.17 |
| 5.45 | 1.20 | 0.91 | 0.78 | 0.84 | 0.70 | 1.11 | 0.83 | 1.04 | 1.16 | 1.11 |
| 5.55 | 1.16 | 0.88 | 0.77 | 0.88 | 0.89 | 0.97 | 0.89 | 1.23 | 1.15 | 1.07 |
| 5.65 | 1.12 | 0.84 | 0.80 | 0.89 | 0.75 | 1.18 | 0.96 | 1.19 | 1.15 | 1.08 |
| 5.75 | 1.07 | 0.85 | 0.84 | 0.91 | 0.68 | 1.11 | 0.97 | 1.22 | 1.12 | 1.11 |
| 5.85 | 1.04 | 0.81 | 0.86 | 0.96 | 0.94 | 1.16 | 0.94 | 1.12 | 1.10 | 1.06 |
| 5.95 | 0.99 | 0.84 | 0.89 | 0.94 | 0.90 | 1.21 | 1.04 | 1.06 | 1.13 | 1.01 |

At 1970 K:

| r (Å) | O–O | O–Ca | O–Ti | O–V | Ca–Ca | Ca–Ti | Ca–V | Ti–Ti | Ti–V | V–V |
| --- | --- | --- | --- | --- | --- | --- | --- | --- | --- | --- |
| 1.45 | 0 | 0 | 0.01 | 0.21 | 0 | 0 | 0 | 0 | 0 | 0 |
| 1.55 | 0 | 0 | 0.33 | 3.04 | 0 | 0 | 0 | 0 | 0 | 0 |
| 1.65 | 0 | 0 | 2.41 | 7.27 | 0 | 0 | 0 | 0 | 0 | 0 |
| 1.75 | 0 | 0 | 4.99 | 6.85 | 0 | 0 | 0 | 0 | 0 | 0 |
| 1.85 | 0 | 0.02 | 5.94 | 4.35 | 0 | 0 | 0 | 0 | 0 | 0 |
| 1.95 | 0 | 0.24 | 4.42 | 2.14 | 0 | 0 | 0 | 0 | 0 | 0 |
| 2.05 | 0.01 | 0.93 | 2.79 | 1.03 | 0 | 0 | 0 | 0 | 0 | 0 |
| 2.15 | 0.07 | 2.01 | 1.53 | 0.49 | 0 | 0 | 0 | 0 | 0 | 0 |
| 2.25 | 0.22 | 2.61 | 0.92 | 0.28 | 0 | 0 | 0 | 0 | 0 | 0 |
| 2.35 | 0.54 | 2.75 | 0.54 | 0.18 | 0 | 0 | 0 | 0 | 0 | 0 |
| 2.45 | 1.05 | 2.44 | 0.42 | 0.15 | 0 | 0 | 0 | 0.02 | 0.01 | 0.01 |
| 2.55 | 1.68 | 1.96 | 0.31 | 0.14 | 0 | 0 | 0.01 | 0.06 | 0.05 | 0.04 |
| 2.65 | 2.09 | 1.56 | 0.25 | 0.15 | 0 | 0.01 | 0.01 | 0.26 | 0.23 | 0.11 |
| 2.75 | 2.29 | 1.18 | 0.27 | 0.18 | 0 | 0 | 0.11 | 0.57 | 0.38 | 0.30 |
| 2.85 | 2.20 | 0.94 | 0.23 | 0.20 | 0 | 0.09 | 0.33 | 0.93 | 0.79 | 0.52 |
| 2.95 | 1.98 | 0.80 | 0.28 | 0.27 | 0 | 0.36 | 0.64 | 1.47 | 1.04 | 0.74 |
| 3.05 | 1.65 | 0.70 | 0.33 | 0.35 | 0.04 | 0.57 | 0.89 | 1.59 | 1.27 | 1.11 |
| 3.15 | 1.33 | 0.59 | 0.40 | 0.44 | 0.04 | 0.82 | 1.37 | 1.98 | 1.72 | 1.38 |
| 3.25 | 1.10 | 0.61 | 0.47 | 0.54 | 0.22 | 1.16 | 1.66 | 2.07 | 2.09 | 1.63 |
| 3.35 | 0.95 | 0.63 | 0.56 | 0.67 | 0.76 | 1.39 | 1.94 | 2.42 | 2.37 | 1.67 |
| 3.45 | 0.82 | 0.62 | 0.64 | 0.78 | 0.39 | 1.76 | 2.03 | 2.52 | 2.41 | 1.65 |
| 3.55 | 0.76 | 0.64 | 0.77 | 0.87 | 0.43 | 1.92 | 2.40 | 2.73 | 2.33 | 1.41 |
| 3.65 | 0.72 | 0.67 | 0.89 | 0.96 | 0.61 | 2.00 | 2.36 | 2.19 | 1.73 | 1.01 |
| 3.75 | 0.72 | 0.77 | 0.97 | 1.07 | 0.58 | 2.05 | 2.54 | 1.50 | 1.11 | 0.61 |
| 3.85 | 0.71 | 0.73 | 1.07 | 1.14 | 0.65 | 1.88 | 2.16 | 0.88 | 0.75 | 0.61 |
| 3.95 | 0.71 | 0.86 | 1.21 | 1.22 | 0.77 | 1.67 | 1.83 | 0.56 | 0.61 | 0.54 |
| 4.05 | 0.71 | 0.86 | 1.27 | 1.30 | 1.04 | 1.47 | 1.48 | 0.62 | 0.57 | 0.64 |
| 4.15 | 0.72 | 0.94 | 1.39 | 1.34 | 0.87 | 1.21 | 1.42 | 0.46 | 0.55 | 0.66 |
| 4.25 | 0.75 | 1.09 | 1.44 | 1.34 | 1.09 | 1.06 | 1.05 | 0.46 | 0.56 | 0.77 |
| 4.35 | 0.79 | 1.11 | 1.47 | 1.38 | 1.00 | 0.85 | 0.95 | 0.45 | 0.63 | 0.87 |
| 4.45 | 0.83 | 1.19 | 1.49 | 1.33 | 0.80 | 0.86 | 0.82 | 0.42 | 0.68 | 0.92 |
| 4.55 | 0.89 | 1.25 | 1.40 | 1.29 | 0.94 | 0.88 | 0.73 | 0.49 | 0.79 | 0.99 |
| 4.65 | 0.93 | 1.35 | 1.32 | 1.17 | 0.84 | 0.73 | 0.71 | 0.66 | 0.83 | 0.98 |
| 4.75 | 0.99 | 1.38 | 1.18 | 1.07 | 0.88 | 0.74 | 0.66 | 0.66 | 0.79 | 1.09 |
| 4.85 | 1.06 | 1.32 | 1.08 | 1.01 | 0.63 | 0.74 | 0.70 | 0.61 | 0.92 | 1.03 |
| 4.95 | 1.11 | 1.34 | 0.98 | 0.93 | 0.68 | 0.77 | 0.73 | 0.84 | 0.98 | 1.06 |
| 5.05 | 1.15 | 1.29 | 0.89 | 0.88 | 0.76 | 0.82 | 0.76 | 0.81 | 1.01 | 1.13 |
| 5.15 | 1.17 | 1.16 | 0.83 | 0.85 | 0.77 | 0.89 | 0.78 | 0.78 | 0.99 | 1.14 |
| 5.25 | 1.19 | 1.06 | 0.82 | 0.84 | 0.73 | 0.93 | 0.87 | 0.96 | 1.07 | 1.14 |
| 5.35 | 1.17 | 1.01 | 0.79 | 0.85 | 0.80 | 0.88 | 0.81 | 1.01 | 1.13 | 1.20 |
| 5.45 | 1.19 | 0.94 | 0.80 | 0.85 | 0.98 | 0.93 | 0.93 | 1.00 | 1.10 | 1.12 |
| 5.55 | 1.15 | 0.90 | 0.78 | 0.86 | 0.70 | 1.02 | 0.83 | 1.08 | 1.12 | 1.13 |
| 5.65 | 1.12 | 0.88 | 0.80 | 0.92 | 1.03 | 1.03 | 0.99 | 1.09 | 1.12 | 1.09 |
| 5.75 | 1.08 | 0.86 | 0.84 | 0.94 | 1.04 | 1.00 | 0.88 | 1.21 | 1.17 | 1.10 |
| 5.85 | 1.03 | 0.84 | 0.86 | 0.94 | 1.00 | 1.11 | 1.00 | 1.18 | 1.16 | 1.05 |
| 5.95 | 0.98 | 0.82 | 0.91 | 0.98 | 1.04 | 1.09 | 0.99 | 1.19 | 1.12 | 1.07 |

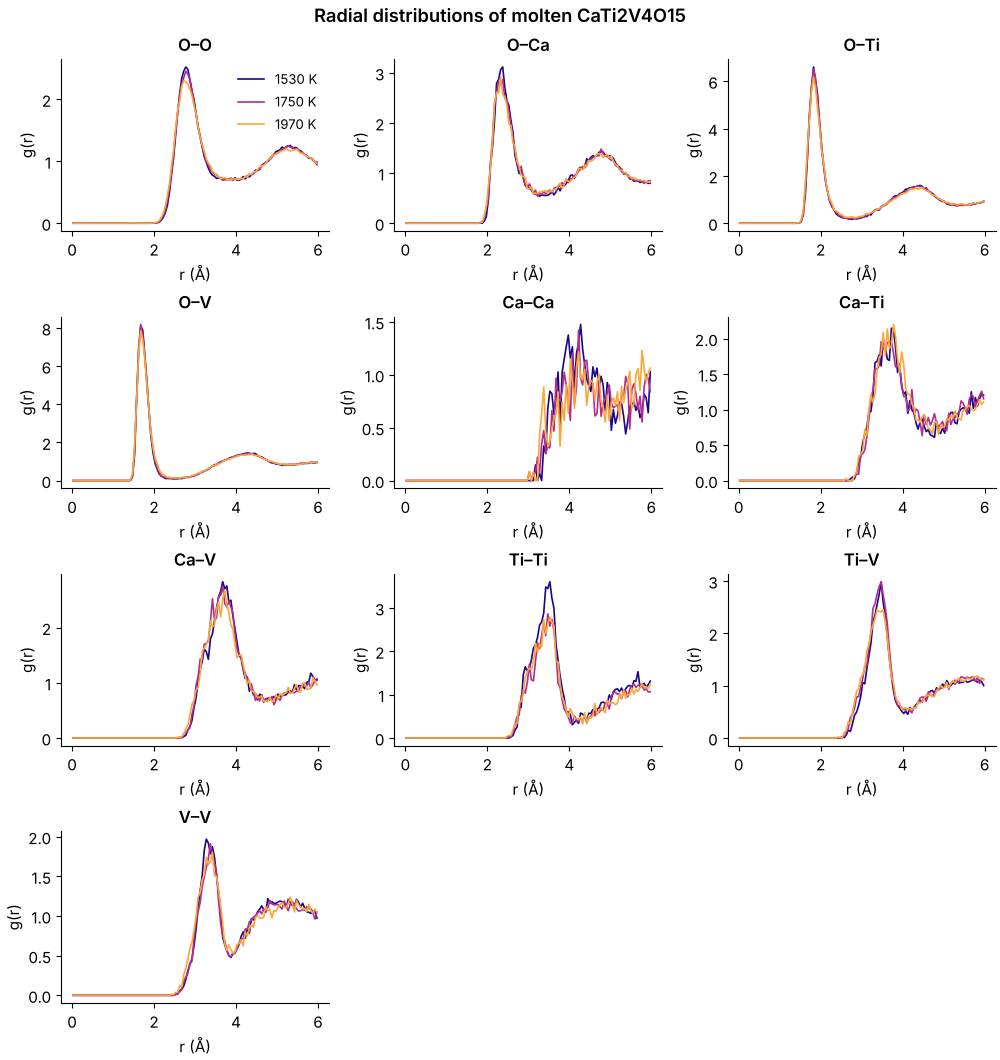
The radial distribution of each pair of elements in molten CaTi2V4O15, at 1530, 1750 and 1970 K.

The number of neighbours is the integral of 4πr²ρ g(r) out to the minimum after the first peak, on the finer steps. A peak under 0.8 doesn't count, and a pair is left out unless g(r), smoothed, then falls to under 1 and under 0.6 of the peak within the range gathered.

| T (K) | Pair | Peak (Å) | Height | Minimum (Å) | Of the second round the first | Of the first round the second |
| --- | --- | --- | --- | --- | --- | --- |
| 1530 | O–O | 2.78 | 2.5 | 4.05 | 10.93 | 10.93 |
| 1750 | O–O | 2.78 | 2.5 | 4.05 | 10.73 | 10.73 |
| 1970 | O–O | 2.73 | 2.3 | 3.90 | 9.77 | 9.77 |
| 1530 | O–Ca | 2.38 | 3.1 | 3.35 | 0.46 | 6.84 |
| 1750 | O–Ca | 2.38 | 2.9 | 3.35 | 0.45 | 6.68 |
| 1970 | O–Ca | 2.33 | 2.9 | 3.25 | 0.41 | 6.20 |
| 1530 | O–Ti | 1.83 | 6.6 | 2.80 | 0.66 | 4.95 |
| 1750 | O–Ti | 1.83 | 6.5 | 2.80 | 0.65 | 4.90 |
| 1970 | O–Ti | 1.83 | 6.2 | 2.85 | 0.66 | 4.93 |
| 1530 | O–V | 1.68 | 8.1 | 2.55 | 1.12 | 4.19 |
| 1750 | O–V | 1.68 | 8.2 | 2.50 | 1.11 | 4.17 |
| 1970 | O–V | 1.68 | 7.8 | 2.55 | 1.13 | 4.23 |
| 1530 | Ca–Ca | 4.28 | 1.5 | 5.40 | 1.24 | 1.24 |
| 1530 | Ca–Ti | 3.73 | 2.1 | 4.70 | 2.21 | 1.10 |
| 1750 | Ca–Ti | 3.73 | 2.0 | 5.05 | 2.65 | 1.32 |
| 1970 | Ca–Ti | 3.78 | 2.2 | 4.70 | 2.28 | 1.14 |
| 1530 | Ca–V | 3.68 | 2.8 | 4.75 | 5.71 | 1.43 |
| 1750 | Ca–V | 3.68 | 2.8 | 4.95 | 6.09 | 1.52 |
| 1970 | Ca–V | 3.73 | 2.7 | 4.80 | 5.51 | 1.38 |
| 1530 | Ti–Ti | 3.53 | 3.6 | 4.15 | 2.12 | 2.12 |
| 1750 | Ti–Ti | 3.48 | 2.9 | 4.10 | 1.67 | 1.67 |
| 1970 | Ti–Ti | 3.53 | 2.8 | 4.35 | 1.90 | 1.90 |
| 1530 | Ti–V | 3.48 | 3.0 | 4.10 | 3.05 | 1.52 |
| 1750 | Ti–V | 3.48 | 3.0 | 4.20 | 3.41 | 1.71 |
| 1970 | Ti–V | 3.53 | 2.5 | 4.15 | 3.16 | 1.58 |
| 1530 | V–V | 3.28 | 2.0 | 3.90 | 1.99 | 1.99 |
| 1750 | V–V | 3.38 | 1.9 | 3.90 | 1.85 | 1.85 |
| 1970 | V–V | 3.43 | 1.8 | 3.95 | 2.02 | 2.02 |

## Diffusion

The mean squared displacement of O, in Å²:

| Time (ps) | 1530 K | 1750 K | 1970 K |
| --- | --- | --- | --- |
| 0.1 | 0.49 | 0.56 | 0.67 |
| 0.2 | 0.84 | 0.99 | 1.22 |
| 0.3 | 1.07 | 1.29 | 1.65 |
| 0.4 | 1.24 | 1.52 | 2.00 |
| 0.7 | 1.60 | 2.02 | 2.87 |
| 1.2 | 2.08 | 2.73 | 4.14 |
| 1.9 | 2.71 | 3.65 | 5.84 |
| 3.1 | 3.70 | 5.10 | 8.53 |
| 5.0 | 5.18 | 7.22 | 12.58 |
| 7.5 | 7.07 | 9.87 | 17.58 |
| 10.0 | 8.74 | 12.42 | 22.24 |
| 12.5 | 10.48 | 15.30 | 27.13 |
| 15.0 | 12.03 | 18.24 | 31.38 |
| 17.5 | 13.37 | 20.96 | 36.20 |
| 20.0 | 14.54 | 23.76 | 40.57 |

The mean squared displacement of Ca, in Å²:

| Time (ps) | 1530 K | 1750 K | 1970 K |
| --- | --- | --- | --- |
| 0.1 | 0.48 | 0.56 | 0.65 |
| 0.2 | 0.86 | 1.05 | 1.29 |
| 0.3 | 1.13 | 1.42 | 1.80 |
| 0.4 | 1.33 | 1.72 | 2.24 |
| 0.7 | 1.80 | 2.42 | 3.36 |
| 1.2 | 2.42 | 3.44 | 4.99 |
| 1.9 | 3.26 | 4.87 | 7.25 |
| 3.1 | 4.62 | 6.93 | 11.24 |
| 5.0 | 6.58 | 9.83 | 17.88 |
| 7.5 | 9.13 | 14.83 | 25.91 |
| 10.0 | 11.62 | 19.24 | 32.66 |
| 12.5 | 14.23 | 24.20 | 38.44 |
| 15.0 | 16.82 | 28.47 | 42.80 |
| 17.5 | 19.02 | 33.07 | 49.57 |
| 20.0 | 20.73 | 35.46 | 52.98 |

The mean squared displacement of Ti, in Å²:

| Time (ps) | 1530 K | 1750 K | 1970 K |
| --- | --- | --- | --- |
| 0.1 | 0.22 | 0.26 | 0.31 |
| 0.2 | 0.40 | 0.48 | 0.61 |
| 0.3 | 0.53 | 0.65 | 0.86 |
| 0.4 | 0.62 | 0.77 | 1.08 |
| 0.7 | 0.81 | 1.05 | 1.62 |
| 1.2 | 1.08 | 1.44 | 2.42 |
| 1.9 | 1.45 | 1.99 | 3.57 |
| 3.1 | 2.10 | 2.80 | 5.50 |
| 5.0 | 3.09 | 4.16 | 8.28 |
| 7.5 | 4.37 | 6.00 | 11.71 |
| 10.0 | 5.61 | 7.89 | 14.54 |
| 12.5 | 7.07 | 9.84 | 18.07 |
| 15.0 | 8.35 | 11.89 | 21.10 |
| 17.5 | 9.81 | 13.49 | 23.88 |
| 20.0 | 10.74 | 14.97 | 26.10 |

The mean squared displacement of V, in Å²:

| Time (ps) | 1530 K | 1750 K | 1970 K |
| --- | --- | --- | --- |
| 0.1 | 0.22 | 0.26 | 0.31 |
| 0.2 | 0.46 | 0.53 | 0.67 |
| 0.3 | 0.62 | 0.73 | 0.96 |
| 0.4 | 0.73 | 0.88 | 1.20 |
| 0.7 | 0.94 | 1.20 | 1.75 |
| 1.2 | 1.24 | 1.64 | 2.58 |
| 1.9 | 1.63 | 2.21 | 3.69 |
| 3.1 | 2.26 | 3.13 | 5.49 |
| 5.0 | 3.17 | 4.48 | 8.28 |
| 7.5 | 4.40 | 6.09 | 11.65 |
| 10.0 | 5.43 | 7.54 | 14.73 |
| 12.5 | 6.63 | 9.34 | 18.08 |
| 15.0 | 7.56 | 11.06 | 21.14 |
| 17.5 | 8.52 | 12.65 | 24.48 |
| 20.0 | 9.23 | 14.12 | 27.50 |

D is a sixth of the slope between a tenth and four tenths of the run, with an error from resampling the atoms. The table has it in 10⁻⁵ cm²/s, which is a tenth of an Å²/ps.

| Element | 1530 K | 1750 K | 1970 K |
| --- | --- | --- | --- |
| O | 1.05 ± 0.05 | 1.85 ± 0.12 | 3.10 ± 0.14 |
| Ca | 1.61 ± 0.23 | 2.92 ± 0.68 | 3.87 ± 0.84 |
| Ti | 0.87 ± 0.13 | 1.22 ± 0.18 | 2.01 ± 0.26 |
| V | 0.68 ± 0.06 | 1.08 ± 0.11 | 2.14 ± 0.18 |

## Ionic conductivity

If the ions moved independently with their nominal charges, σ would be Σ N q² D / (V kT), which is 16.02 S/cm when q is in e, D in Å²/ps, V in Å³ and kT in eV. At 1530 K that is 16.02 × (180 × 2² × 0.1047 + 12 × 2² × 0.1606 + 24 × 4² × 0.0871 + 48 × 5² × 0.0680)/(4239 × 0.1318) = 5.68 S/cm. Ions that are bound in a complex move together and carry less. So the second value uses the growth of the squared total dipole, Σ q r, between 1 and 3 ps, in the place of 6 t Σ N q² D. Its error is from five blocks.

| T (K) | Independent (S/cm) | Dipole's growth over 6 t V (e²/Å ps) | Together (S/cm) |
| --- | --- | --- | --- |
| 1530 | 5.68 ± 0.27 | 1.32e-2 ± 7.92e-4 | 1.60 ± 0.10 |
| 1750 | 7.93 ± 0.43 | 2.01e-2 ± 3.00e-3 | 2.14 ± 0.32 |
| 1970 | 12.40 ± 0.56 | 2.89e-2 ± 5.97e-3 | 2.73 ± 0.56 |

## Viscosity

The viscosity is V/kT times the integral of a shear stress's correlation with itself. Five independent shear stresses were followed, each in two halves of the run, and the error is the standard error of those ten. The table has the integral in mPa s against its upper limit.

| Limit (ps) | 1530 K | 1750 K | 1970 K |
| --- | --- | --- | --- |
| 0.2 | 2.60 ± 0.29 | 2.03 ± 0.07 | 1.76 ± 0.08 |
| 0.4 | 3.86 ± 0.58 | 2.77 ± 0.12 | 2.32 ± 0.17 |
| 0.6 | 4.83 ± 0.80 | 3.39 ± 0.21 | 2.78 ± 0.23 |
| 0.8 | 5.68 ± 0.98 | 3.86 ± 0.27 | 3.10 ± 0.25 |
| 1.0 | 6.33 ± 1.16 | 4.39 ± 0.30 | 3.37 ± 0.30 |
| 1.2 | 6.91 ± 1.35 | 4.71 ± 0.34 | 3.46 ± 0.28 |
| 1.4 | 7.61 ± 1.53 | 4.89 ± 0.37 | 3.64 ± 0.30 |
| 1.6 | 8.19 ± 1.65 | 5.08 ± 0.42 | 3.82 ± 0.31 |
| 1.8 | 8.57 ± 1.71 | 5.19 ± 0.49 | 3.90 ± 0.34 |
| 2.0 | 8.83 ± 1.73 | 5.25 ± 0.56 | 4.01 ± 0.39 |
| 2.2 | 9.09 ± 1.73 | 5.37 ± 0.60 | 4.22 ± 0.47 |
| 2.4 | 9.32 ± 1.72 | 5.49 ± 0.67 | 4.47 ± 0.52 |
| 2.6 | 9.44 ± 1.70 | 5.45 ± 0.76 | 4.53 ± 0.62 |
| 2.8 | 9.54 ± 1.71 | 5.40 ± 0.85 | 4.70 ± 0.67 |
| 3.0 | 9.60 ± 1.71 | 5.55 ± 0.91 | 4.67 ± 0.71 |
| 3.2 | 9.66 ± 1.72 | 5.71 ± 0.98 | 4.67 ± 0.65 |
| 3.4 | 9.63 ± 1.73 | 5.88 ± 1.02 | 4.52 ± 0.60 |
| 3.6 | 9.46 ± 1.73 | 6.00 ± 1.06 | 4.50 ± 0.57 |
| 3.8 | 9.22 ± 1.72 | 6.16 ± 1.08 | 4.47 ± 0.55 |
| 4.0 | 9.08 ± 1.72 | 6.35 ± 1.06 | 4.49 ± 0.54 |

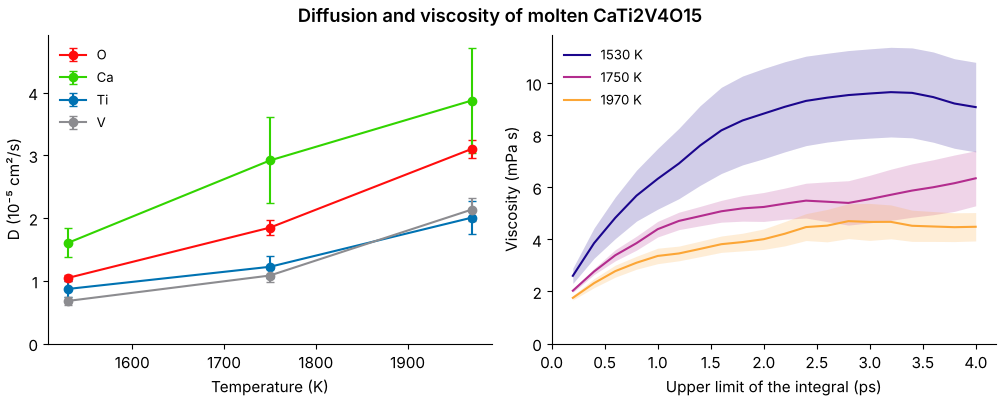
Each element's diffusion coefficient in molten CaTi2V4O15 against temperature (left), and the Green–Kubo integral of its shear stress with its standard error (right). Its noise grows with the limit, so a viscosity is read from the first stretch that rises by under 15%, if there is one, and leaves out any later drift.

Noise grows with the limit, so the value taken is the mean over the first stretch, from 0.6, 1, 1.4 or 2 ps to twice that, in which the integral rises by under 15%. Half that stretch's change is added to its error in quadrature. Failing such a stretch the last is used, and gives only a lower limit if the rise is larger than the error. At 1530 K it is 9.35 ± 1.72 mPa s, from 2 to 4 ps. At 1750 K it is 5.27 ± 0.64 mPa s, from 1.4 to 2.8 ps. At 1970 K it is 4.48 ± 0.62 mPa s, from 2 to 4 ps.
